# Inelastic neutron scattering: Cs5NaSb2O8, polymorph F1

The nominal charges in Cs5NaSb2O8 are Cs +1, Na +1, Sb +5 and O -2.

The phonons here are calculated in the learned interatomic potential that was used for the structure search.

A neutron that creates a phonon loses that phonon's energy, so the scattering at each momentum transfer Q maps the spectrum. For one mode of angular frequency ω and eigenvector e, the strength is |Σ b·exp(−Q·U·Q/2)·(Q·e)/√m|²·(n + 1)·ħ/(2ω). Σ runs over the primitive cell's N atoms, b is the natural element's coherent scattering length in pymatgen's table, U the atom's mean square displacement, m its mass and n the mode's occupation. The dynamical matrix is taken at Q with the atoms' positions in its phases, so e already holds the phase factor through which the atoms interfere. S(Q, E) is the sum of the strengths in an energy bin, averaged over the directions of Q, and divided by N and by the bin's width. Modes under 0.1 THz are left out.

Polymorph F1's values are those of ordering F1-1 (P-1, 32 atoms) alone. It stands for 100% of the weight at 300 K, which is its own and that of any other orderings that weren't calculated and are assigned to it. It is periodic, so disorder among the sites isn't included.

## Polymorph F1

The phonons are the learned potential's, from a supercell of 256 atoms. In each of 40 shells of Q, 0.25 1/Å thick, 100 vectors were drawn at random. The table gives S(Q, E) in thousandths of fm² per meV and atom, averaged over ranges of Q in 1/Å. Empty rows are skipped. Below the optical modes the scattering comes from few of the vectors, and is the least sure. Warming fills the low modes, but its thermal factor also weakens every one-phonon line, so the warm spectrum can lie under the cold one at high energies.

| Energy (meV) | 20 K, Q 0 to 2 | 20 K, Q 2 to 4 | 20 K, Q 4 to 6 | 20 K, Q 6 to 8 | 20 K, Q 8 to 10 | 300 K, Q 2 to 10 |
| --- | --- | --- | --- | --- | --- | --- |
| 0.0 to 2.5 | 0.8 | 17.3 | 82.6 | 88.7 | 192.1 | 389.8 |
| 2.5 to 5.0 | 5.3 | 53.0 | 138.7 | 231.5 | 333.2 | 403.8 |
| 5.0 to 7.5 | 8.5 | 72.8 | 189.8 | 336.8 | 482.2 | 405.1 |
| 7.5 to 10.0 | 7.7 | 60.7 | 147.7 | 261.4 | 344.2 | 221.3 |
| 10.0 to 12.5 | 6.6 | 52.7 | 137.5 | 222.6 | 301.9 | 163.0 |
| 12.5 to 15.0 | 7.2 | 49.5 | 121.7 | 215.5 | 274.6 | 135.0 |
| 15.0 to 17.5 | 5.3 | 41.3 | 104.7 | 166.3 | 221.4 | 96.1 |
| 20.0 to 22.5 | 0.0 | 0.3 | 0.4 | 0.8 | 1.6 | 0.5 |
| 22.5 to 25.0 | 0.8 | 4.2 | 11.2 | 19.4 | 28.0 | 10.5 |
| 25.0 to 27.4 | 1.1 | 7.4 | 16.4 | 28.3 | 37.9 | 12.0 |
| 27.4 to 29.9 | 2.4 | 15.3 | 40.2 | 65.1 | 89.9 | 25.1 |
| 29.9 to 32.4 | 2.6 | 14.3 | 32.0 | 59.3 | 72.0 | 19.1 |
| 32.4 to 34.9 | 3.1 | 19.3 | 45.8 | 75.7 | 98.2 | 24.3 |
| 34.9 to 37.4 | 2.3 | 16.3 | 36.8 | 62.8 | 83.7 | 20.2 |
| 37.4 to 39.9 | 1.9 | 12.2 | 28.9 | 48.1 | 62.0 | 15.5 |
| 39.9 to 42.4 | 1.1 | 6.4 | 15.3 | 26.7 | 37.2 | 8.3 |
| 42.4 to 44.9 | 0.3 | 1.7 | 4.2 | 7.8 | 8.7 | 2.2 |
| 87.3 to 89.8 | 0.5 | 3.5 | 8.9 | 14.5 | 21.8 | 5.6 |
| 89.8 to 92.3 | 2.0 | 12.8 | 31.9 | 54.2 | 82.3 | 19.6 |
| 92.3 to 94.8 | 1.5 | 7.7 | 19.7 | 32.6 | 47.2 | 10.3 |
| 94.8 to 97.3 | 0.3 | 1.9 | 5.2 | 8.6 | 12.2 | 2.7 |

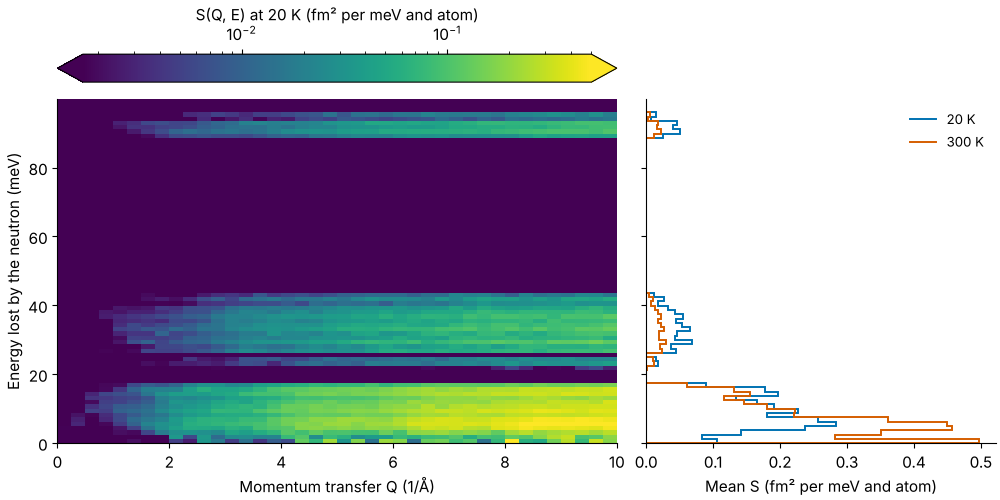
The coherent one-phonon scattering by a powder of F1 at 20 K (left, on a logarithmic scale), and its mean over Q from 2 to 10 1/Å at two temperatures (right). The speckle comes from sampling 100 vectors in each shell of Q.

These are the peaks of the mean spectrum at 20 K. A peak is a bin, 1.25 meV wide, that stands over three combined standard errors above the dip between it and any higher one. The search starts after the first bin that lies wholly above 0.1 THz, and at most the ten highest are listed.

| Energy (meV) | THz | S (fm² per meV and atom) | Standard error of S over ten batches of directions |
| --- | --- | --- | --- |
| 5.6 | 1.36 | 0.2839 | ±0.0045 |
| 9.4 | 2.26 | 0.2265 | ±0.0031 |
| 14.3 | 3.47 | 0.1963 | ±0.0024 |
| 26.8 | 6.49 | 0.0450 | ±0.0012 |
| 29.3 | 7.09 | 0.0681 | ±0.0014 |
| 33.1 | 7.99 | 0.0658 | ±0.0012 |
| 36.8 | 8.90 | 0.0553 | ±0.0015 |
| 41.8 | 10.11 | 0.0259 | ±0.0006 |
| 90.5 | 21.87 | 0.0508 | ±0.0006 |
| 92.9 | 22.47 | 0.0458 | ±0.0003 |

## Limits

As a test, six supercells were drawn from the harmonic phonons' own distribution of displacements, with zero-point motion. This is the rms force that the harmonic constants miss in them, as a share of the whole, at the first of 100, 300 and 600 K where it passes 40%. A large share need not shift an element's mean frequency much.

| T (K) | All atoms of F1 | O | Na | Sb | Cs |
| --- | --- | --- | --- | --- | --- |
| 300 | 38% | 45% | 36% | 28% | 45% |
| 600 | 55% | 61% | 47% | 40% | 63% |

The bars cover the sampling alone. Incoherent scattering, absorption, scattering by several phonons and the modes' widths are left out, as is which Q and E an instrument can reach. With the force constants interpolated between the supercell's own wave vectors, F1 has imaginary modes down to 0.19i THz, which are left out of any sum that meets them. At q = (1/8, −1/8, 0) in the conventional cell's reciprocal axes, interpolation gives 0.19i THz, and a supercell that holds that wave vector gives 0.22 THz. So that mode is an artefact of the interpolation. In F1 55% of the rms force at 600 K isn't harmonic, so its values at that temperature and above are rough. For Cs in F1 45% of the rms force isn't harmonic at 300 K, so that element's motion is rough from there. No separate long-range electric term is added to the phonons, so the splitting of longitudinal from transverse optical modes is missing at Γ and rough near it.
